# Bound pairs of defects: CsNa5O3, polymorph S1

The nominal charges in CsNa5O3 are Cs +1, Na +1 and O -2.

Defects of opposite charge attract, and two antisites that undo each other can sit side by side. So the cheapest neutral exchanges or pairs of vacancies were put in one cell and relaxed, the first on its chosen site and the second on the nearest site of its kind. A vacancy near its own interstitial wasn't tried. Such a pair may heal, but where it doesn't it can be much cheaper than the two apart. Such a cell is neutral, but its dipole still meets its images. That is taken away as for two point charges, of the size that the two have when apart, in the static permittivity, and half of it joins the error bar, taken at their nominal charges if those are larger.

The supercell of 90 atoms, the settings of VASP's r²SCAN+rVV10, the formation energy and the crystal's chemical potentials are those of the native point defects. There the perfect cell's energy was −706.3306 eV, and HSE06's band edges gave E_v = 0.437 eV and a gap of 3.37 eV.

## The Cs-on-Na antisite with the Na-on-Cs antisite

The two sites are 3.29 Å apart in the perfect crystal. VASP printed this energy after each step of the relaxation, in eV, and then these last iterations.

```
   1 F= -.70128351E+03 E0= -.70128351E+03  d E =-.113529E-14
   1 F= -.70287704E+03 E0= -.70287704E+03  d E =-.702877E+03
   2 F= -.70333641E+03 E0= -.70333641E+03  d E =-.703336E+03
   3 F= -.70356522E+03 E0= -.70356522E+03  d E =-.703565E+03
   4 F= -.70365925E+03 E0= -.70365925E+03  d E =-.703659E+03
   5 F= -.70370404E+03 E0= -.70370404E+03  d E =-.703704E+03
   6 F= -.70373522E+03 E0= -.70373522E+03  d E =-.703735E+03
   7 F= -.70374599E+03 E0= -.70374599E+03  d E =-.703746E+03
   8 F= -.70375603E+03 E0= -.70375603E+03  d E =-.703756E+03
   9 F= -.70376114E+03 E0= -.70376114E+03  d E =-.703761E+03
  10 F= -.70376443E+03 E0= -.70376443E+03  d E =-.703764E+03
  11 F= -.70376721E+03 E0= -.70376721E+03  d E =-.703767E+03
  12 F= -.70376982E+03 E0= -.70376982E+03  d E =-.703770E+03
  13 F= -.70376885E+03 E0= -.70376885E+03  d E =-.703769E+03
  14 F= -.70377175E+03 E0= -.70377175E+03  d E =-.703772E+03
   1 F= -.70377308E+03 E0= -.70377308E+03  d E =-.158861E-30

       N       E                     dE             d eps       ncg     rms          rms(c)
DAV:   1    -0.703809396742E+03   -0.70381E+03   -0.18737E+00   744   0.307E+00    0.884E-01
DAV:   2    -0.703785000780E+03    0.24396E-01   -0.11830E-01   660   0.995E-01    0.510E-01
DAV:   3    -0.703772843931E+03    0.12157E-01   -0.46723E-02   736   0.519E-01    0.168E-01
DAV:   4    -0.703773481870E+03   -0.63794E-03   -0.18483E-02   680   0.307E-01    0.156E-01
DAV:   5    -0.703773196623E+03    0.28525E-03   -0.37174E-03   696   0.158E-01    0.608E-02
DAV:   6    -0.703773077537E+03    0.11909E-03   -0.60832E-04   520   0.852E-02
   1 F= -.70377308E+03 E0= -.70377308E+03  d E =-.158861E-30

  free  energy   TOTEN  =      -703.77307754 eV
  energy  without entropy=     -703.77307754  energy(sigma->0) =     -703.77307754
```

With the other k-point the same atoms gave this.

```
   1 F= -.70371493E+03 E0= -.70371493E+03  d E =-.880316E-35
```

Among the native defects, the two relaxed states gave these values.

| State | E_defect − E_perfect (eV) | Far atoms' constant (V) | E_corr (eV) | E_f against the pure elements, at E_F = 0 (eV) |
|---|---|---|---|---|
| Cs-on-Na antisite at 0 | −19.135 | 0.000 | 0.000 | 2.15 |
| Na-on-Cs antisite at 0 | 21.821 | 0.000 | 0.000 | 0.54 |

The pair's cell lies −703.7731 − (−706.3306) = 2.558 eV from the perfect one, and its largest force ended at 0.029 eV/Å. The relaxation and the second sampling of k took 23 min of wall time on 16 CPU cores. Far apart the two are cheapest at charges 0 and 0, where they cost (−19.135) + (0.000) + (21.821) + (0.000) = 2.686 eV, counting each one's difference and its correction. Their binding energy is 2.686 − (2.558) = 0.13 ± 0.01 eV, where a positive value means that they attract. The error bar covers the k-points, the corrections and the three relaxations, and leaves out strain between images and the functional. An exchange adds and removes nothing, so the pair costs 2.56 eV under any conditions.

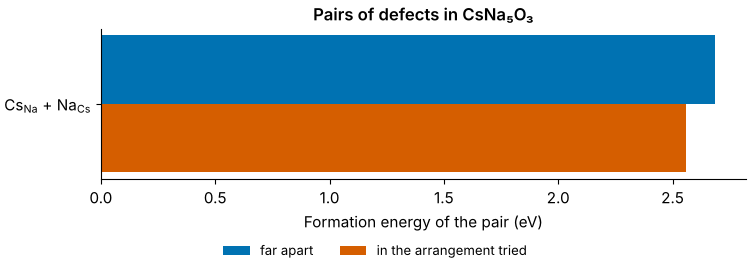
Each neutral pair's formation energy with its two defects far apart, and with the second on the nearest site of its kind to the first one's chosen site, which needn't be the closest pair in the crystal. The difference is their binding energy. A subscript is the site.

One arrangement of each pair was tried: the first defect on its chosen site, and the second on the nearest to that, which needn't be its own best. Another may bind more strongly.
